# Band edges against the vacuum: Sr5Ti9Hg3PbO27, polymorph F3

The nominal charges in Sr5Ti9Hg3PbO27 are Sr +2, Ti +4, Hg +2, Pb +2 and O -2.

## Set-up

The slabs are cut from F3-13, the ordering of polymorph F3 that stands for the most weight at 300 K, 53%. The slabs are those of the surface energies, with the same indices.

A crystal's levels have no zero of their own, so a slab ties them to the vacuum. A thin slab's own levels are moved by its faces and by confinement, so the crystal's edges are carried into it instead, by the potential at the cores of the atoms in its middle. The ionisation energy runs from the valence top to the vacuum, and the electron affinity from the conduction bottom. Both depend on the face, through its dipole.

## The crystal

In r²SCAN+rVV10 on a 5×3×2 mesh, VASP printed the potential at each atom's core, and the levels at the k-points of the two edges:

```
 average (electrostatic) potential at core
       1-117.1624       2-117.1217       3-117.1961       4-117.2907       5-117.3490
       6-117.4695       7-117.0976       8-117.1207       9-117.1705      10-117.4313
      11-117.2227      12-117.4418      13-117.0432      14-117.0326      15-117.0810
      16-117.0693      17-116.9641      18-117.0609      19-117.0258      20-116.9925
      21-117.0701      22-117.0960      23-117.1148      24-117.1031      25-117.3485
      26-117.3018      27-117.4476      28-103.8229      29-103.6246      30-103.6446
      31-103.6341      32-103.7692      33-103.9097      34-103.7913      35-103.9193
      36-103.7534      37 -57.6550      38 -57.8046      39 -57.7528      40 -57.7369
      41 -57.5964      42 -93.6114      43 -93.8070      44 -93.8267      45 -54.3480

 k-point     6 :       0.4000    0.3333    0.0000
  band No.  band energies     occupation 
    196       4.9208      2.00000
    197       5.1211      2.00000
    198       5.2126      2.00000
    199       7.9342      0.00000
    200       8.1377      0.00000
    201       8.1817      0.00000

 k-point     9 :       0.0000    0.0000    0.5000
  band No.  band energies     occupation 
    196       4.8882      2.00000
    197       4.9612      2.00000
    198       4.9966      2.00000
    199       7.5854      0.00000
    200       7.8798      0.00000
    201       7.9430      0.00000
```

The highest filled level is 5.213 eV and the lowest empty one 7.585, on the crystal's own zero. The band structure of this state, which has more k-points and is given with its DFT results, found its top 0.000 eV above the mesh's, so at 5.213 eV, and a gap of 2.373.

## The (010) face

The slab has 90 atoms in 2 repeats of the crystal, and as cut is 15.8 Å thick. No thicker one was run in DFT.

This is VASP's electrostatic energy of an electron, averaged over planes, on the slab's own zero. Each pair is a height above the slab's middle in Å and the energy in eV.

```
−15.08 6.016; −14.58 6.016; −14.08 6.017; −13.58 6.017; −13.08 6.017; −12.58 6.018; −12.08 6.018; −11.58 6.018; −11.08 6.017; −10.58 6.013; −10.08 5.992; −9.58 5.880; −9.08 5.285; −8.58 2.389; −8.08 −1.252; −7.58 −5.840; −7.08 −6.785; −6.58 −6.471; −6.08 −1.981; −5.58 −2.719; −5.08 −4.267; −4.58 −4.673; −4.08 −6.361; −3.58 −4.660; −3.08 −4.962; −2.58 −5.302; −2.08 −5.364; −1.58 −4.949; −1.08 −4.231; −0.58 −5.943; −0.08 −4.606; 0.42 −5.277; 0.92 −5.402; 1.42 −5.057; 1.92 −5.768; 2.42 −4.719; 2.92 −6.325; 3.42 −4.752; 3.92 −5.821; 4.42 −5.187; 4.92 −4.311; 5.42 −4.706; 5.92 −4.692; 6.42 −7.259; 6.92 −7.295; 7.42 −4.830; 7.92 −1.231; 8.42 2.452; 8.92 4.815; 9.42 5.561; 9.92 5.687; 10.42 5.711; 10.92 5.715; 11.42 5.715; 11.92 5.714; 12.42 5.714; 12.92 5.713; 13.42 5.712; 13.92 5.712; 14.42 5.712; 14.92 5.711
```

The vacuum level, read 1.5 Å from the cell's edge, is 6.017 eV below the slab and 5.712 above it. It changes by 0.000 eV over the next 0.7 Å inward.

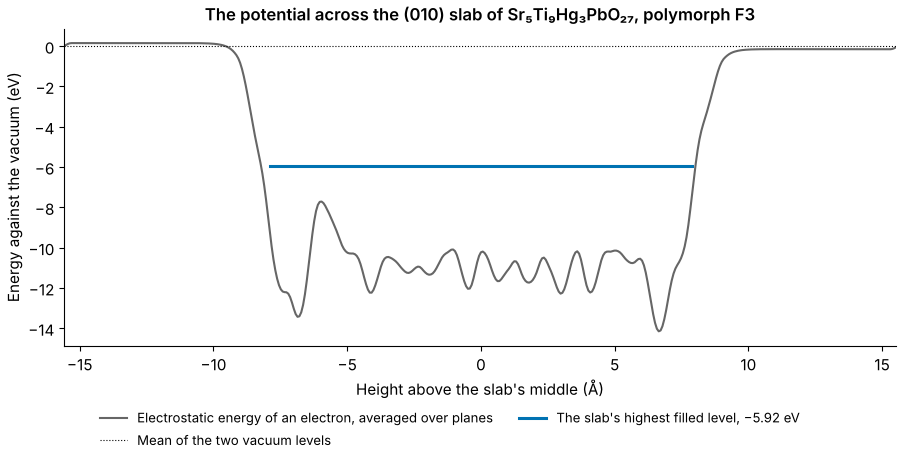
The potential across the (010) slab in r²SCAN+rVV10, with the slab's own highest filled level. The step at the cell's edge is the dipole correction.

VASP printed the potential at each atom's core, and the levels at the k-points of the slab's highest filled one and its lowest empty one:

```
 average (electrostatic) potential at core
       1-122.7589       2-122.6328       3-123.2233       4-122.4693       5-122.7007
       6-122.3956       7-122.5450       8-122.7094       9-122.3903      10-122.1257
      11-122.9039      12-122.2093      13-122.5538      14-122.2084      15-122.2131
      16-122.0878      17-122.1132      18-122.1227      19-122.0000      20-122.3822
      21-122.2842      22-122.2137      23-122.2991      24-122.3801      25-122.6813
      26-122.2482      27-122.6762      28-122.5925      29-122.3217      30-122.3257
      31-122.2971      32-122.8049      33-122.3497      34-122.2745      35-122.7508
      36-122.2507      37-122.4281      38-122.3162      39-122.5540      40-122.6321
      41-121.7648      42-122.6622      43-122.3290      44-123.0444      45-122.2433
      46-122.2567      47-123.0167      48-122.4908      49-122.3914      50-122.3771
      51-122.8759      52-122.5108      53-121.9375      54-121.8174      55-108.3477
      56-108.9855      57-109.0508      58-108.8786      59-108.9203      60-108.5976
      61-108.9004      62-108.8659      63-109.1819      64-109.1600      65-108.8829
      66-108.8906      67-109.1422      68-109.2838      69-108.9322      70-108.8437
      71-109.0227      72-107.9832      73 -63.1406      74 -63.0166      75 -62.8584
      76 -62.7645      77 -62.9735      78 -63.0481      79 -63.0817      80 -63.2260
      81 -63.3697      82 -64.2934      83 -99.6086      84 -99.7441      85 -98.8038
      86 -99.1055      87 -99.1514      88 -99.2647      89 -59.9111      90 -59.5777

 k-point     3 :       0.0000    0.5000    0.0000
  band No.  band energies     occupation 
    394      -0.1951      2.00000
    395      -0.1436      2.00000
    396      -0.0578      2.00000
    397       2.2730      0.00000
    398       2.5587      0.00000
    399       2.6387      0.00000

 k-point     1 :       0.0000    0.0000    0.0000
  band No.  band energies     occupation 
    394      -0.2202      2.00000
    395      -0.1499      2.00000
    396      -0.0937      2.00000
    397       2.2629      0.00000
    398       2.5689      0.00000
    399       2.6368      0.00000
```

The potential at each atom's core, in eV, is compared with that at the same site of the crystal. The atoms marked as inner give the shift between the two zeros, and the others show how far the face's influence reaches.

| Atom | Height (Å) | In the slab | In the crystal | Shift | Inner |
| --- | --- | --- | --- | --- | --- |
| O 1 | −8.48 | −122.759 | −117.291 | −5.468 |  |
| Hg 83 | −7.88 | −99.609 | −93.807 | −5.802 |  |
| O 2 | −7.70 | −122.633 | −117.115 | −5.518 |  |
| O 4 | −7.60 | −122.469 | −117.081 | −5.388 |  |
| Pb 89 | −7.55 | −59.911 | −54.348 | −5.563 |  |
| Ti 55 | −7.50 | −108.348 | −103.823 | −4.525 |  |
| O 3 | −7.15 | −123.223 | −117.098 | −6.126 |  |
| Hg 84 | −6.77 | −99.744 | −93.827 | −5.917 |  |
| Ti 56 | −6.76 | −108.986 | −103.625 | −5.361 |  |
| O 5 | −6.76 | −122.701 | −117.302 | −5.399 |  |
| O 7 | −6.65 | −122.545 | −117.026 | −5.519 |  |
| O 6 | −6.65 | −122.396 | −117.061 | −5.335 |  |
| Ti 57 | −6.07 | −109.051 | −103.645 | −5.406 |  |
| O 8 | −5.89 | −122.709 | −117.223 | −5.487 |  |
| O 9 | −5.56 | −122.390 | −117.096 | −5.294 |  |
| O 10 | −5.38 | −122.126 | −117.196 | −4.930 |  |
| O 11 | −5.07 | −122.904 | −117.033 | −5.871 |  |
| Ti 58 | −4.98 | −108.879 | −103.791 | −5.087 |  |
| Sr 73 | −4.94 | −63.141 | −57.753 | −5.388 |  |
| O 12 | −4.82 | −122.209 | −117.349 | −4.861 |  |
| O 14 | −4.27 | −122.208 | −116.964 | −5.244 |  |
| Ti 59 | −4.14 | −108.920 | −103.919 | −5.001 |  |
| O 13 | −4.13 | −122.554 | −117.469 | −5.084 |  |
| Sr 74 | −4.10 | −63.017 | −57.737 | −5.280 |  |
| O 15 | −3.98 | −122.213 | −117.431 | −4.782 |  |
| O 16 | −3.48 | −122.088 | −117.171 | −4.917 |  |
| Sr 75 | −3.32 | −62.858 | −57.596 | −5.262 |  |
| Ti 60 | −3.22 | −108.598 | −103.753 | −4.844 |  |
| O 17 | −3.13 | −122.113 | −117.122 | −4.992 |  |
| O 18 | −2.81 | −122.123 | −117.070 | −5.053 | yes |
| O 19 | −2.68 | −122.000 | −117.043 | −4.957 | yes |
| Ti 61 | −2.33 | −108.900 | −103.634 | −5.266 | yes |
| O 20 | −2.32 | −122.382 | −117.349 | −5.033 | yes |
| Hg 85 | −2.25 | −98.804 | −93.611 | −5.192 | yes |
| O 21 | −1.95 | −122.284 | −117.103 | −5.181 | yes |
| O 22 | −1.83 | −122.214 | −117.069 | −5.144 | yes |
| O 23 | −1.47 | −122.299 | −117.121 | −5.178 | yes |
| Ti 62 | −1.39 | −108.866 | −103.769 | −5.097 | yes |
| Sr 76 | −1.32 | −62.764 | −57.655 | −5.109 | yes |
| O 24 | −1.07 | −122.380 | −117.162 | −5.218 | yes |
| O 25 | −0.55 | −122.681 | −117.448 | −5.234 | yes |
| Sr 77 | −0.50 | −62.974 | −57.805 | −5.169 | yes |
| O 26 | −0.48 | −122.248 | −116.993 | −5.256 | yes |
| Ti 63 | −0.39 | −109.182 | −103.910 | −5.272 | yes |
| O 27 | −0.32 | −122.676 | −117.442 | −5.234 | yes |
| O 28 | 0.32 | −122.593 | −117.291 | −5.302 | yes |
| Pb 90 | 0.42 | −59.578 | −54.348 | −5.230 | yes |
| O 29 | 0.43 | −122.322 | −117.115 | −5.207 | yes |
| Ti 64 | 0.49 | −109.160 | −103.823 | −5.337 | yes |
| O 30 | 0.80 | −122.326 | −117.098 | −5.228 | yes |
| O 31 | 0.85 | −122.297 | −117.081 | −5.216 | yes |
| Hg 86 | 1.35 | −99.106 | −93.807 | −5.299 | yes |
| Ti 65 | 1.37 | −108.883 | −103.625 | −5.258 | yes |
| O 32 | 1.38 | −122.805 | −117.302 | −5.503 | yes |
| O 33 | 1.80 | −122.350 | −117.061 | −5.289 | yes |
| O 34 | 1.81 | −122.275 | −117.026 | −5.249 | yes |
| Ti 66 | 2.24 | −108.891 | −103.645 | −5.246 | yes |
| O 35 | 2.24 | −122.751 | −117.223 | −5.528 | yes |
| Hg 87 | 2.26 | −99.151 | −93.827 | −5.325 | yes |
| O 36 | 2.80 | −122.251 | −117.096 | −5.155 | yes |
| O 37 | 2.83 | −122.428 | −117.196 | −5.232 | yes |
| Ti 67 | 3.11 | −109.142 | −103.791 | −5.351 |  |
| O 38 | 3.16 | −122.316 | −117.033 | −5.284 |  |
| Sr 78 | 3.22 | −63.048 | −57.753 | −5.295 |  |
| O 39 | 3.26 | −122.554 | −117.349 | −5.206 |  |
| O 40 | 3.98 | −122.632 | −117.469 | −5.163 |  |
| Ti 68 | 4.02 | −109.284 | −103.919 | −5.364 |  |
| Sr 79 | 4.09 | −63.082 | −57.737 | −5.345 |  |
| O 42 | 4.13 | −122.662 | −117.431 | −5.231 |  |
| O 41 | 4.15 | −121.765 | −116.964 | −4.801 |  |
| O 43 | 4.68 | −122.329 | −117.171 | −5.158 |  |
| Sr 80 | 4.89 | −63.226 | −57.596 | −5.630 |  |
| Ti 69 | 5.02 | −108.932 | −103.753 | −5.179 |  |
| O 44 | 5.03 | −123.044 | −117.122 | −5.923 |  |
| O 45 | 5.42 | −122.243 | −117.070 | −5.173 |  |
| O 46 | 5.56 | −122.257 | −117.043 | −5.213 |  |
| O 47 | 5.82 | −123.017 | −117.349 | −5.668 |  |
| Hg 88 | 6.03 | −99.265 | −93.611 | −5.653 |  |
| Ti 70 | 6.16 | −108.844 | −103.634 | −5.210 |  |
| O 49 | 6.48 | −122.391 | −117.069 | −5.322 |  |
| O 48 | 6.63 | −122.491 | −117.103 | −5.388 |  |
| Ti 71 | 6.71 | −109.023 | −103.769 | −5.254 |  |
| O 50 | 6.73 | −122.377 | −117.121 | −5.256 |  |
| Sr 81 | 6.93 | −63.370 | −57.655 | −5.715 |  |
| O 51 | 7.00 | −122.876 | −117.162 | −5.713 |  |
| Ti 72 | 7.47 | −107.983 | −103.910 | −4.073 |  |
| Sr 82 | 7.57 | −64.293 | −57.805 | −6.489 |  |
| O 52 | 7.63 | −122.511 | −117.448 | −5.063 |  |
| O 53 | 7.70 | −121.938 | −116.993 | −4.945 |  |
| O 54 | 8.45 | −121.817 | −117.442 | −4.376 |  |

The 32 inner atoms' mean shift is −5.225 eV, with a scatter of 0.088 about a slope that, if it went on, would drop 0.33 eV from the middle to a side.

No band edges are taken from this face, since its two sides differ, and its middle holds a field of about 0.04 V/Å, in a slab 16 Å thick. Its own highest filled level lies 6.08 and 5.77 eV under the vacuum below and above.

## Limits

The faces are clean and in vacuum. Water, adsorbates or another termination add dipoles, which would move these levels. Spin–orbit coupling is left out, and would move an edge that lies on a heavy element. (010) gives no band edges, since its two sides differ, and its middle holds a field of about 0.04 V/Å, in a slab 16 Å thick.
